# Fermi surface and conduction: Na4Tl2Zn12Ag3Hg3Au36, polymorph F1

The bands are VASP's, in r²SCAN, with a Hubbard U where the polymorph has one.

The nominal charges in Na4Tl2Zn12Ag3Hg3Au36 are Na +1, Tl +1, Zn +2, Ag +1, Hg +1 and Au -1.

## Fermi surface and conduction of Na4Tl2Zn12Ag3Hg3Au36 (F1)

The values are those of state F1-1, which stands for 83% of the polymorph at 300 K. The other orderings are left out.

The cell, in Å, is the one relaxed in r²SCAN+rVV10, with 60 atoms. Tensors are in its Cartesian frame.

```
    9.6594     0.0049     0.0043
    1.8412    10.4243     0.0087
    2.8063     0.6304    10.2091
```

The density was found in r²SCAN without spin polarisation or U, in VASP, with plane waves to 500 eV on a 4×3×3 mesh. The levels were then calculated on an 8×8×8 mesh, at 260 distinct points, and BoltzTraP2's Fourier series carried them to a 55×49×49 one. All that took 17505 s on 60 CPUs (AMD EPYC). These are the levels of the 8 bands that come nearest to the Fermi level, in eV from VASP's value of it, at the 120 points where one is nearest.

| k | Band 499 | Band 500 | Band 501 | Band 502 | Band 503 | Band 504 | Band 505 | Band 506 |
| --- | --- | --- | --- | --- | --- | --- | --- | --- |
| (0.25, −0.375, 0.125) | −0.311 | −0.221 | −0.178 | −0.025 | −0.001 | 0.093 | 0.319 | 0.439 |
| (0, −0.125, 0.125) | −0.318 | −0.255 | −0.164 | 0.001 | 0.088 | 0.223 | 0.303 | 0.445 |
| (−0.375, −0.125, 0.125) | −0.316 | −0.146 | −0.048 | 0.001 | 0.165 | 0.284 | 0.332 | 0.415 |
| (0.375, 0, 0.25) | −0.287 | −0.191 | −0.131 | 0.001 | 0.111 | 0.177 | 0.247 | 0.380 |
| (−0.375, 0.125, 0.25) | −0.372 | −0.277 | −0.146 | −0.101 | −0.001 | 0.039 | 0.185 | 0.257 |
| (0.25, 0.125, 0.375) | −0.444 | −0.268 | −0.176 | −0.071 | −0.001 | 0.297 | 0.446 | 0.519 |
| (0.375, −0.25, 0.375) | −0.596 | −0.470 | −0.233 | −0.077 | −0.001 | 0.100 | 0.214 | 0.385 |
| (0.125, 0.375, 0.5) | −0.427 | −0.112 | −0.001 | 0.134 | 0.414 | 0.496 | 0.578 | 0.614 |
| (0, 0, 0) | −0.376 | −0.287 | −0.235 | −0.077 | −0.051 | 0.002 | 0.486 | 0.576 |
| (−0.25, −0.25, 0.25) | −0.394 | −0.348 | −0.093 | −0.002 | 0.038 | 0.439 | 0.505 | 0.599 |
| (0.5, −0.125, 0.25) | −0.481 | −0.352 | −0.109 | 0.002 | 0.082 | 0.121 | 0.205 | 0.340 |
| (0, 0.5, 0.25) | −0.269 | −0.130 | 0.003 | 0.199 | 0.296 | 0.468 | 0.659 | 0.815 |
| (0.5, 0.5, 0.25) | −0.529 | −0.376 | −0.300 | −0.203 | −0.126 | −0.003 | 0.064 | 0.329 |
| (−0.125, −0.25, 0.25) | −0.373 | −0.193 | −0.113 | 0.003 | 0.165 | 0.272 | 0.336 | 0.380 |
| (−0.375, 0.25, 0.375) | −0.486 | −0.370 | −0.211 | 0.003 | 0.098 | 0.141 | 0.294 | 0.450 |
| (−0.125, 0.375, 0.375) | −0.241 | −0.175 | −0.030 | 0.003 | 0.223 | 0.395 | 0.535 | 0.656 |
| (0.375, 0.125, 0.125) | −0.184 | −0.082 | −0.004 | 0.069 | 0.138 | 0.487 | 0.585 | 0.693 |
| (0.375, 0.125, 0.5) | −0.632 | −0.534 | −0.362 | −0.204 | 0.004 | 0.069 | 0.326 | 0.403 |
| (0.125, 0, 0) | −0.350 | −0.282 | −0.147 | −0.118 | −0.005 | 0.073 | 0.315 | 0.353 |
| (−0.125, −0.125, 0.125) | −0.357 | −0.248 | −0.121 | −0.066 | −0.005 | 0.107 | 0.158 | 0.308 |
| (0.125, 0.125, 0.25) | −0.383 | −0.228 | 0.005 | 0.110 | 0.182 | 0.386 | 0.518 | 0.619 |
| (−0.25, 0.125, 0.5) | −0.400 | −0.279 | −0.170 | −0.005 | 0.072 | 0.296 | 0.345 | 0.525 |
| (−0.125, 0.125, 0) | −0.263 | −0.245 | −0.138 | −0.092 | −0.006 | 0.080 | 0.261 | 0.373 |
| (−0.125, 0.125, 0.375) | −0.225 | −0.134 | −0.006 | 0.088 | 0.289 | 0.513 | 0.587 | 0.697 |
| (0.125, 0.25, 0) | −0.369 | −0.333 | −0.223 | 0.007 | 0.026 | 0.125 | 0.277 | 0.416 |
| (0, −0.375, 0.125) | −0.007 | 0.130 | 0.141 | 0.179 | 0.268 | 0.377 | 0.527 | 0.580 |
| (−0.375, −0.25, 0.125) | −0.327 | −0.201 | −0.119 | 0.007 | 0.161 | 0.464 | 0.516 | 0.572 |
| (0.5, 0.125, 0.25) | −0.239 | −0.194 | −0.101 | −0.007 | 0.027 | 0.074 | 0.285 | 0.387 |
| (−0.125, −0.125, 0.25) | −0.394 | −0.260 | −0.059 | 0.007 | 0.184 | 0.328 | 0.345 | 0.436 |
| (0.375, 0.375, 0.375) | −0.473 | −0.335 | −0.159 | −0.119 | 0.007 | 0.115 | 0.284 | 0.671 |
| (0.125, −0.25, 0.375) | −0.364 | −0.140 | 0.007 | 0.263 | 0.267 | 0.485 | 0.525 | 0.571 |
| (−0.125, 0, 0.125) | −0.308 | −0.225 | −0.166 | −0.070 | −0.008 | 0.092 | 0.161 | 0.175 |
| (0.375, 0.125, 0.25) | −0.350 | −0.186 | −0.077 | 0.008 | 0.108 | 0.157 | 0.280 | 0.495 |
| (0.125, 0.5, 0.25) | −0.455 | −0.160 | 0.008 | 0.110 | 0.181 | 0.524 | 0.742 | 0.900 |
| (0, 0.5, 0.375) | −0.261 | −0.208 | −0.091 | −0.008 | 0.077 | 0.289 | 0.505 | 0.736 |
| (−0.375, 0.125, 0) | −0.255 | −0.149 | −0.098 | −0.009 | 0.184 | 0.292 | 0.359 | 0.444 |
| (0.5, −0.375, 0.125) | −0.332 | −0.259 | −0.185 | −0.105 | −0.009 | 0.083 | 0.244 | 0.338 |
| (0, −0.25, 0.25) | −0.230 | −0.009 | 0.048 | 0.146 | 0.224 | 0.330 | 0.401 | 0.529 |
| (0.375, −0.25, 0.25) | −0.473 | −0.397 | −0.227 | −0.055 | 0.009 | 0.182 | 0.255 | 0.414 |
| (0.125, 0.375, 0.375) | −0.397 | −0.205 | −0.009 | 0.254 | 0.429 | 0.530 | 0.817 | 0.972 |
| (−0.375, −0.375, 0.375) | −0.524 | −0.502 | −0.448 | 0.009 | 0.158 | 0.307 | 0.465 | 0.529 |
| (0.375, 0, 0) | −0.433 | −0.284 | −0.208 | 0.010 | 0.339 | 0.414 | 0.545 | 0.631 |
| (−0.25, 0.25, 0) | −0.410 | −0.260 | −0.034 | 0.010 | 0.172 | 0.386 | 0.428 | 0.499 |
| (−0.375, −0.125, 0.25) | −0.359 | −0.226 | −0.146 | −0.010 | 0.101 | 0.251 | 0.373 | 0.405 |
| (0, 0.125, 0.375) | −0.151 | 0.010 | 0.069 | 0.106 | 0.148 | 0.508 | 0.685 | 0.783 |
| (0.25, 0.375, 0.5) | −0.365 | −0.271 | −0.159 | −0.010 | 0.206 | 0.491 | 0.548 | 0.659 |
| (−0.125, −0.25, 0.125) | −0.314 | −0.283 | −0.036 | 0.012 | 0.046 | 0.289 | 0.371 | 0.412 |
| (−0.25, 0.375, 0.25) | −0.283 | −0.252 | −0.044 | 0.012 | 0.116 | 0.176 | 0.335 | 0.451 |
| (−0.375, −0.25, 0.25) | −0.541 | −0.372 | 0.012 | 0.081 | 0.183 | 0.315 | 0.473 | 0.568 |
| (−0.25, −0.125, 0.25) | −0.385 | −0.239 | −0.165 | −0.012 | 0.099 | 0.202 | 0.306 | 0.357 |
| (0, 0.25, 0.5) | −0.204 | −0.032 | 0.012 | 0.181 | 0.385 | 0.505 | 0.638 | 0.736 |
| (−0.25, 0, 0.125) | −0.447 | −0.360 | −0.262 | −0.136 | −0.013 | 0.091 | 0.208 | 0.478 |
| (0.375, 0.25, 0.375) | −0.412 | −0.359 | −0.148 | −0.065 | −0.013 | 0.159 | 0.390 | 0.509 |
| (0.25, 0, 0.5) | −0.387 | −0.352 | −0.138 | −0.013 | 0.115 | 0.235 | 0.350 | 0.497 |
| (0.125, 0.5, 0.5) | −0.472 | −0.098 | −0.013 | 0.116 | 0.178 | 0.276 | 0.404 | 0.646 |
| (0.5, 0.375, 0.125) | −0.422 | −0.270 | −0.127 | −0.014 | 0.017 | 0.129 | 0.280 | 0.544 |
| (0.5, 0, 0.25) | −0.350 | −0.302 | −0.169 | −0.078 | −0.014 | 0.039 | 0.189 | 0.286 |
| (0.25, −0.375, 0.25) | −0.516 | −0.467 | −0.246 | −0.014 | 0.299 | 0.352 | 0.408 | 0.601 |
| (0.5, 0.25, 0.5) | −0.734 | −0.485 | −0.276 | −0.198 | −0.014 | 0.096 | 0.332 | 0.478 |
| (−0.25, 0.375, 0.5) | −0.288 | −0.191 | −0.096 | −0.014 | 0.059 | 0.191 | 0.293 | 0.457 |
| (0.375, 0.125, 0) | −0.147 | 0.016 | 0.122 | 0.153 | 0.340 | 0.427 | 0.539 | 0.612 |
| (0, 0.5, 0) | −0.205 | −0.016 | 0.155 | 0.225 | 0.350 | 0.413 | 0.449 | 0.507 |
| (−0.125, −0.375, 0.25) | −0.260 | −0.114 | −0.068 | −0.016 | 0.127 | 0.152 | 0.300 | 0.349 |
| (0.5, −0.25, 0.25) | −0.515 | −0.318 | −0.210 | −0.075 | 0.016 | 0.222 | 0.310 | 0.358 |
| (0, 0.375, 0.5) | −0.427 | −0.134 | 0.016 | 0.077 | 0.194 | 0.321 | 0.444 | 0.610 |
| (0.375, 0.5, 0.125) | −0.575 | −0.450 | −0.384 | −0.134 | −0.017 | 0.080 | 0.163 | 0.257 |
| (−0.125, 0, 0.375) | −0.324 | −0.296 | −0.183 | 0.017 | 0.323 | 0.464 | 0.544 | 0.619 |
| (−0.25, 0.25, 0.375) | −0.413 | −0.365 | −0.132 | −0.017 | 0.211 | 0.300 | 0.353 | 0.488 |
| (0.125, 0.375, 0) | −0.306 | −0.173 | −0.070 | 0.018 | 0.096 | 0.116 | 0.294 | 0.434 |
| (0.375, 0.25, 0.25) | −0.505 | −0.351 | −0.018 | 0.019 | 0.238 | 0.264 | 0.356 | 0.520 |
| (0.5, 0.125, 0.375) | −0.542 | −0.360 | −0.329 | −0.202 | −0.018 | 0.129 | 0.187 | 0.306 |
| (0.375, 0.5, 0.375) | −0.347 | −0.325 | −0.218 | −0.123 | 0.018 | 0.124 | 0.382 | 0.486 |
| (0.375, −0.375, 0.125) | −0.451 | −0.350 | −0.302 | −0.225 | −0.081 | −0.019 | 0.252 | 0.276 |
| (0.5, 0.5, 0.375) | −0.626 | −0.456 | −0.369 | −0.121 | −0.019 | 0.193 | 0.424 | 0.500 |
| (−0.25, 0.125, 0.125) | −0.339 | −0.268 | −0.128 | −0.093 | 0.020 | 0.130 | 0.324 | 0.443 |
| (0.25, 0.375, 0.25) | −0.489 | −0.449 | −0.020 | 0.089 | 0.187 | 0.316 | 0.536 | 0.600 |
| (−0.25, 0.125, 0.375) | −0.466 | −0.342 | −0.220 | −0.021 | 0.208 | 0.348 | 0.458 | 0.593 |
| (0.25, −0.375, 0.375) | −0.448 | −0.195 | −0.110 | 0.021 | 0.156 | 0.291 | 0.401 | 0.548 |
| (0.25, 0, 0.25) | −0.299 | −0.218 | −0.183 | −0.082 | 0.022 | 0.113 | 0.225 | 0.292 |
| (0.25, 0.5, 0) | −0.290 | −0.224 | −0.126 | −0.057 | 0.023 | 0.114 | 0.216 | 0.504 |
| (−0.375, 0.375, 0.125) | −0.355 | −0.302 | −0.257 | −0.057 | 0.023 | 0.204 | 0.392 | 0.557 |
| (0.375, −0.125, 0.25) | −0.439 | −0.393 | −0.166 | −0.023 | 0.201 | 0.248 | 0.354 | 0.460 |
| (0.5, −0.375, 0.375) | −0.708 | −0.539 | −0.447 | −0.316 | −0.235 | 0.023 | 0.653 | 0.705 |
| (−0.125, 0.125, 0.5) | −0.210 | −0.023 | 0.122 | 0.255 | 0.350 | 0.405 | 0.587 | 0.638 |
| (0.125, 0.375, 0.25) | −0.512 | −0.301 | 0.024 | 0.085 | 0.423 | 0.541 | 0.776 | 0.879 |
| (0.25, 0, 0) | −0.501 | −0.366 | −0.286 | −0.025 | 0.139 | 0.282 | 0.407 | 0.473 |
| (−0.25, 0.375, 0) | −0.373 | −0.123 | −0.063 | 0.025 | 0.145 | 0.325 | 0.426 | 0.547 |
| (0.25, 0.25, 0.375) | −0.437 | −0.297 | −0.025 | 0.101 | 0.247 | 0.279 | 0.626 | 0.710 |
| (0.375, −0.375, 0.375) | −0.576 | −0.457 | −0.198 | −0.025 | 0.073 | 0.176 | 0.260 | 0.344 |
| (0, 0, 0.5) | −0.308 | −0.284 | −0.075 | −0.025 | 0.265 | 0.512 | 0.725 | 0.741 |
| (−0.125, 0.25, 0.5) | −0.134 | −0.041 | 0.025 | 0.184 | 0.203 | 0.463 | 0.615 | 0.716 |
| (−0.375, 0, 0.125) | −0.435 | −0.253 | −0.069 | 0.026 | 0.089 | 0.174 | 0.287 | 0.394 |
| (0.5, 0, 0.5) | −0.460 | −0.389 | −0.363 | −0.307 | −0.195 | −0.156 | 0.026 | 0.042 |
| (0.375, 0.25, 0.5) | −0.483 | −0.459 | −0.400 | −0.210 | 0.026 | 0.165 | 0.298 | 0.539 |
| (0.25, 0.25, 0) | −0.527 | −0.312 | −0.209 | 0.027 | 0.211 | 0.312 | 0.462 | 0.548 |
| (−0.375, 0.25, 0) | −0.360 | −0.150 | −0.101 | −0.027 | 0.059 | 0.250 | 0.351 | 0.551 |
| (−0.25, 0.375, 0.125) | −0.351 | −0.120 | 0.027 | 0.154 | 0.186 | 0.265 | 0.385 | 0.530 |
| (0, 0.25, 0.25) | −0.286 | −0.123 | −0.027 | 0.210 | 0.581 | 0.631 | 0.721 | 0.943 |
| (−0.375, 0.5, 0.25) | −0.487 | −0.347 | −0.279 | −0.132 | 0.027 | 0.239 | 0.346 | 0.588 |
| (0.5, 0.375, 0) | −0.354 | −0.265 | −0.080 | 0.028 | 0.102 | 0.231 | 0.323 | 0.361 |
| (0.125, 0.25, 0.125) | −0.411 | −0.275 | −0.181 | −0.077 | 0.029 | 0.148 | 0.240 | 0.726 |
| (0.375, −0.375, 0.25) | −0.653 | −0.442 | −0.187 | −0.138 | −0.029 | 0.034 | 0.199 | 0.361 |
| (0.25, −0.125, 0.25) | −0.383 | −0.243 | −0.124 | 0.029 | 0.180 | 0.218 | 0.256 | 0.317 |
| (0.125, −0.125, 0.375) | −0.258 | −0.029 | 0.070 | 0.200 | 0.224 | 0.346 | 0.411 | 0.616 |
| (0.5, −0.125, 0.375) | −0.626 | −0.471 | −0.334 | −0.269 | −0.053 | 0.029 | 0.186 | 0.311 |
| (−0.125, 0.375, 0.5) | −0.476 | −0.261 | −0.029 | 0.088 | 0.147 | 0.328 | 0.584 | 0.716 |
| (0.5, 0.125, 0) | −0.211 | −0.060 | −0.031 | 0.119 | 0.297 | 0.343 | 0.454 | 0.578 |
| (0.5, 0.25, 0.375) | −0.425 | −0.400 | −0.284 | −0.031 | 0.134 | 0.195 | 0.382 | 0.419 |
| (0.375, 0.375, 0.5) | −0.599 | −0.368 | −0.179 | −0.132 | 0.031 | 0.104 | 0.241 | 0.703 |
| (0.5, 0.375, 0.5) | −0.579 | −0.436 | −0.352 | −0.221 | 0.031 | 0.247 | 0.473 | 0.542 |
| (0.375, 0.5, 0.25) | −0.451 | −0.391 | −0.280 | −0.156 | 0.032 | 0.112 | 0.293 | 0.453 |
| (−0.125, 0.125, 0.125) | −0.416 | −0.277 | −0.141 | −0.033 | 0.055 | 0.199 | 0.300 | 0.402 |
| (0.125, 0.5, 0.125) | −0.292 | −0.250 | −0.033 | 0.041 | 0.176 | 0.209 | 0.569 | 0.722 |
| (0.375, −0.25, 0.125) | −0.356 | −0.263 | −0.241 | −0.085 | −0.033 | 0.109 | 0.197 | 0.409 |
| (0, 0.25, 0) | −0.452 | −0.235 | −0.034 | 0.075 | 0.255 | 0.373 | 0.472 | 0.526 |
| (0.5, 0, 0.125) | −0.262 | −0.172 | −0.068 | 0.034 | 0.141 | 0.282 | 0.346 | 0.440 |
| (0, 0.125, 0.125) | −0.328 | −0.218 | −0.153 | −0.034 | 0.100 | 0.195 | 0.490 | 0.659 |
| (0, −0.25, 0.125) | −0.213 | −0.139 | 0.034 | 0.104 | 0.212 | 0.367 | 0.451 | 0.479 |
| (0.5, −0.25, 0.125) | −0.369 | −0.158 | −0.124 | −0.034 | 0.103 | 0.253 | 0.327 | 0.417 |
| (−0.25, −0.25, 0.125) | −0.355 | −0.297 | −0.246 | −0.066 | 0.034 | 0.382 | 0.493 | 0.519 |

For the density VASP printed:

```
       N       E                     dE             d eps       ncg     rms          rms(c)
DAV:   1    -0.223887225717E+04   -0.22389E+04   -0.24557E+01 34125   0.385E+01    0.208E+01
DAV:   2    -0.223799256303E+04    0.87969E+00   -0.61569E+00 38040   0.262E+01    0.146E+01
DAV:   3    -0.223804527228E+04   -0.52709E-01   -0.14351E+00 37065   0.137E+01    0.521E+00
DAV:   4    -0.223802965519E+04    0.15617E-01   -0.55274E-01 35670   0.100E+01    0.127E+00
DAV:   5    -0.223803350710E+04   -0.38519E-02   -0.16089E-01 38265   0.299E+00    0.586E-01
DAV:   6    -0.223803811277E+04   -0.46057E-02   -0.67370E-02 31470   0.179E+00    0.331E-01
DAV:   7    -0.223803896446E+04   -0.85168E-03   -0.20525E-02 26325   0.173E+00    0.125E-01
DAV:   8    -0.223803938825E+04   -0.42379E-03   -0.78879E-03 18690   0.792E-01    0.698E-02
DAV:   9    -0.223803984620E+04   -0.45794E-03   -0.51219E-03 16890   0.325E-01    0.698E-02
DAV:  10    -0.223803985513E+04   -0.89365E-05   -0.49175E-04 14370   0.144E-01    0.482E-02
DAV:  11    -0.223803982097E+04    0.34159E-04   -0.10575E-04 12645   0.884E-02    0.290E-02
DAV:  12    -0.223803977286E+04    0.48112E-04   -0.62367E-05 12540   0.788E-02    0.175E-02
DAV:  13    -0.223803976963E+04    0.32352E-05   -0.40322E-05 12525   0.540E-02
   1 F= -.22380398E+04 E0= -.22380109E+04  d E =-.576835E-01
```

### The Fermi surface

Counting the electrons on the fine mesh at 300 K puts the Fermi level +5 meV from VASP's. The sheets are:

| Band | Share of the zone filled | States per eV and cell | Speed (10⁶ m/s) | Width (eV) |
| --- | --- | --- | --- | --- |
| 500 | 0.977 | 0.856 | 0.45 | 0.68 |
| 501 | 0.836 | 3.32 | 0.47 | 0.74 |
| 502 | 0.496 | 5.85 | 0.41 | 0.63 |
| 503 | 0.164 | 3.63 | 0.41 | 0.85 |
| 504 | 0.026 | 0.985 | 0.38 | 0.90 |

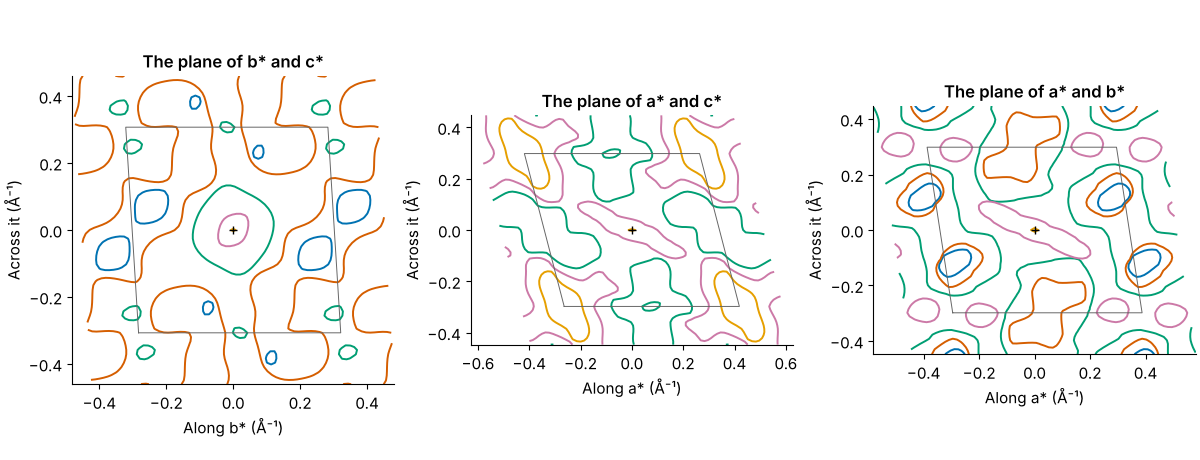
The Fermi surface of Na4Tl2Zn12Ag3Hg3Au36 (F1), cut by three planes through Γ, which the cross marks. The grey outline is one cell of the reciprocal lattice, whose a*, b* and c* lie along the Cartesian directions (0.95, −0.17, −0.25), (0.00, 1.00, −0.06) and (0.00, 0.00, 1.00). Colours tell the bands apart.

### Conduction

With one time τ between collisions, σ/τ = e² ∑ vv (−∂f/∂E) over a unit volume. At 300 K, in 10¹⁹ S/(m s), it is:

```
   15.580    -0.229     0.747
   -0.229    12.879     0.136
    0.747     0.136    12.715
```

Each principal value gives a plasma energy ħ√(σ/τε₀). With one free path λ instead, σ/λ is the same sum with each term over its speed. In 10¹⁴ S/m² it is:

```
    3.393    -0.001     0.184
   -0.001     2.828     0.032
    0.184     0.032     2.819
```

5 bands cross the Fermi level, with 0.25 states per eV and atom and a root mean square speed of 0.42×10⁶ m/s. The unscreened plasma energies along the principal axes are 2.5, 2.5 and 2.8 eV. The product of the resistivity and the free path is 33×10⁻¹⁶ Ω m², the inverse of the mean σ/λ, which is for grains side by side.

| T (K) | Fermi level (meV) | States per eV and atom | σ/τ (S/(m s)) | σ/τ on the coarser mesh | S (μV/K) | S on the coarser mesh |
| --- | --- | --- | --- | --- | --- | --- |
| 300 | +5 | 0.246 | 1.37×10²⁰ | 5.01×10¹⁹ | −2.0 | +2.6 |
| 600 | +4 | 0.248 | 1.38×10²⁰ | 5.19×10¹⁹ | −3.2 | −1.2 |
| 900 | +4 | 0.249 | 1.38×10²⁰ | 5.36×10¹⁹ | −4.8 | −5.2 |

### Limits

The cell has an odd number of electrons, so without spin polarisation it must come out as a metal. A doubled cell or magnetic order may open a gap, and this calculation tried neither. With the bands that adjoin them, those at the Fermi level span at least 2.8 eV. A large cell folds its bands, so one band's width doesn't show that the electrons are localised. Two bands touch within 0.1 eV of the Fermi level. The Fourier series rounds that crossing, which tends to make the density of states too high and the speeds too low. Spin–orbit coupling, which is strong on Au, Hg and Tl, may split bands and reshape the sheets. A mesh twice as coarse, on the same density, changes the mean σ/τ by 63%, and a Fourier series smooths the places where bands cross. Spin–orbit coupling is left out. The time between collisions wasn't calculated, since that needs the coupling to phonons, so no resistivity is predicted. One time for all carriers often gives a metal's Seebeck coefficient the wrong sign.
